# The orderings of Sn4B6Pb5O18 on framework F1

The nominal charges in Sn4B6Pb5O18 are Sn +2, B +3, Pb +2 and O -2. This lists ways in which its elements can be arranged on one framework, each relaxed, atoms and cell together. These energies come from a learned interatomic potential, not from DFT, and are for static structures at zero pressure.

Framework F1 was taken from state S1. In its cell of 33 atoms, Sn and Pb share sites, which gives 126 arrangements. With the shared sites taken as alike it has space group P3, and 3 symmetry operations map the cell on itself. Symmetry leaves 46 distinct ones, and all were relaxed.

The mean cell, in Å and degrees: a 8.415, b 8.571, c 8.574, α 120.0, β 90.0, γ 90.0
Its other atoms, in fractional coordinates:
B 0.374 0.338 0.002
B 0.752 0.332 0.667
B 0.369 0.666 0.664
B 0.757 0.665 0.331
B 0.367 0.999 0.336
B 0.791 0.999 0.999
O 0.369 0.082 0.235
O 0.755 0.238 0.483
O 0.755 0.848 0.408
O 0.355 0.818 0.254
O 0.360 0.436 0.183
O 0.757 0.587 0.435
O 0.388 0.420 0.902
O 0.752 0.560 0.150
O 0.787 0.181 0.087
O 0.377 0.154 0.918
O 0.369 0.764 0.848
O 0.795 0.910 0.092
O 0.356 0.749 0.566
O 0.789 0.906 0.816
O 0.747 0.516 0.755
O 0.382 0.483 0.581
O 0.382 0.100 0.519
O 0.757 0.244 0.762
The shared sites:
1 0.220 0.667 0.334
2 0.909 0.006 0.344
3 0.569 0.332 0.328
4 0.232 0.002 0.999
5 0.906 0.336 0.996
6 0.570 0.676 0.009
7 0.242 0.335 0.669
8 0.905 0.655 0.664
9 0.569 0.995 0.667

Each line gives the elements on the shared sites in that order, the space group before relaxing if it isn't P1, the number of arrangements that symmetry makes the same as this one, the relaxed volume in Å³/atom, and the energy in meV per atom above the lowest state of Sn4B6Pb5O18 that the search found. 

Sn Pb Sn Pb Sn Sn Pb Pb Pb, ×3, 16.07, +42.9
Pb Pb Sn Pb Sn Sn Pb Sn Pb, ×3, 16.05, +44.0
Pb Sn Pb Sn Sn Pb Pb Sn Pb, P3, ×1, 16.43, 0.0
Pb Pb Sn Pb Sn Sn Sn Pb Pb, ×3, 16.02, +45.7
Sn Pb Sn Pb Pb Sn Pb Sn Pb, ×3, 16.14, +46.3
Pb Sn Sn Sn Pb Sn Pb Pb Pb, ×3, 16.05, +42.9
Pb Sn Pb Sn Pb Pb Sn Sn Pb, ×3, 16.40, +1.5
Pb Pb Sn Pb Pb Sn Sn Sn Pb, ×3, 16.07, +42.9
Sn Sn Pb Sn Pb Pb Pb Sn Pb, ×3, 16.40, +1.5
Sn Pb Sn Pb Pb Sn Sn Pb Pb, ×3, 16.02, +44.0
Pb Pb Sn Pb Pb Sn Pb Sn Sn, ×3, 16.23, +69.1
Pb Sn Sn Pb Pb Pb Sn Sn Pb, ×3, 16.26, +24.3
Pb Pb Sn Sn Pb Pb Sn Sn Pb, ×3, 16.26, +24.7
Sn Pb Sn Sn Pb Pb Sn Pb Pb, ×3, 16.42, +23.4
Sn Sn Pb Pb Pb Sn Pb Sn Pb, ×3, 16.27, +24.9
Sn Pb Pb Sn Pb Sn Pb Sn Pb, ×3, 16.45, +27.9
Sn Pb Sn Pb Pb Sn Pb Pb Sn, P3, ×1, 16.04, +64.0
Sn Pb Sn Sn Pb Pb Pb Sn Pb, ×3, 16.27, +24.9
Sn Sn Pb Pb Pb Sn Sn Pb Pb, ×3, 16.24, +24.7
Sn Sn Sn Pb Pb Pb Pb Sn Pb, ×3, 16.25, +24.7
Pb Pb Sn Pb Pb Sn Sn Pb Sn, P3, ×1, 16.19, +73.6
Pb Pb Pb Sn Pb Sn Sn Sn Pb, ×3, 16.27, +24.1
Pb Sn Pb Pb Pb Sn Sn Sn Pb, ×3, 16.46, +28.0
Pb Pb Sn Sn Sn Pb Pb Sn Pb, ×3, 16.28, +24.7
Pb Sn Sn Pb Sn Pb Pb Sn Pb, ×3, 16.40, +23.4
Sn Pb Pb Pb Pb Sn Sn Sn Pb, ×3, 16.30, +27.3
Pb Sn Sn Sn Pb Pb Pb Sn Pb, ×3, 16.27, +24.9
Pb Sn Pb Sn Pb Sn Sn Pb Pb, ×3, 16.28, +24.9
Pb Pb Sn Sn Pb Sn Pb Pb Sn, P3, ×1, 15.92, +72.0
Pb Sn Pb Sn Pb Sn Pb Sn Pb, ×3, 16.26, +24.2
Sn Pb Sn Pb Pb Pb Sn Sn Pb, ×3, 16.27, +24.4
Sn Sn Pb Sn Pb Sn Pb Pb Pb, ×3, 16.26, +24.2
Sn Pb Sn Pb Sn Pb Pb Sn Pb, ×3, 16.27, +24.1
Pb Pb Sn Pb Sn Pb Sn Sn Pb, ×3, 16.27, +24.9
Sn Sn Pb Pb Sn Pb Pb Sn Pb, P3, ×1, 16.42, 0.0
Pb Sn Pb Pb Sn Pb Sn Sn Pb, P3, ×1, 16.44, 0.0
Pb Pb Sn Sn Sn Sn Pb Pb Pb, ×3, 16.05, +46.1
Pb Sn Sn Pb Sn Sn Pb Pb Pb, ×3, 16.20, +46.0
Pb Sn Sn Pb Pb Sn Sn Pb Pb, ×3, 16.17, +48.0
Pb Pb Sn Sn Pb Sn Sn Pb Pb, ×3, 16.06, +45.6
Sn Sn Pb Pb Pb Pb Sn Sn Pb, ×3, 16.43, +1.5
Sn Pb Sn Sn Pb Sn Pb Pb Pb, ×3, 16.18, +46.0
Sn Sn Sn Pb Pb Sn Pb Pb Pb, ×3, 16.05, +46.1
Sn Pb Pb Sn Pb Pb Sn Sn Pb, ×3, 16.41, 0.0
Pb Sn Sn Pb Pb Sn Pb Sn Pb, ×3, 16.24, +48.4
Pb Pb Sn Sn Pb Sn Pb Sn Pb, ×3, 16.12, +46.3

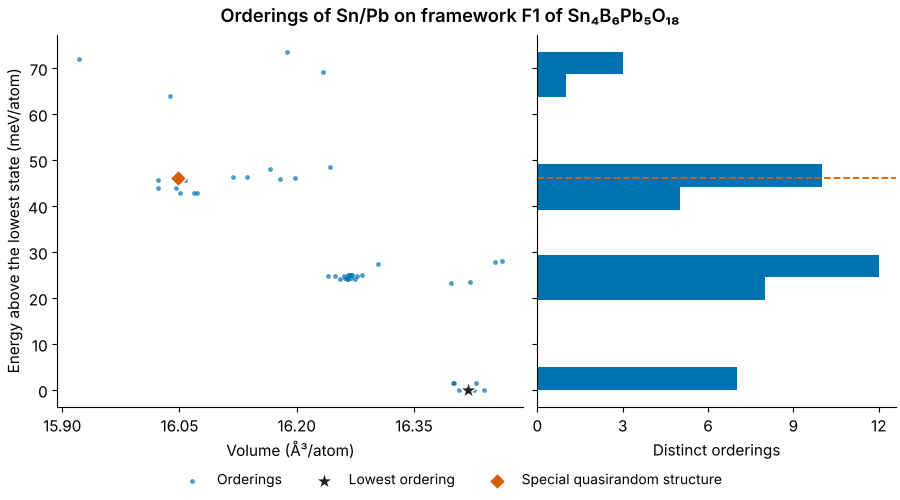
The 46 distinct orderings of Sn/Pb in the 33-atom cell of framework F1 lie from 0.0 to +73.6 meV/atom once relaxed. The special quasirandom structure lies at +46.1. The mean over all arrangements is +31.5.
